# Raman spectra of a single crystal: Cs8Na8LiGaCuAgCl20, polymorph F2

The nominal charges in Cs8Na8LiGaCuAgCl20 are Cs +1, Na +1, Li +1, Ga +1, Cu +1, Ag +1 and Cl -1.

The state of this polymorph that was run is F2-1.

The modes are from r²SCAN+rVV10, and the response to a field from r²SCAN, in our DFT code.

A single crystal shows a mode's Raman tensor entry by entry. With the laser polarised along i and the analyser along j, a line's area goes as the square of the entry ij, summed over a degenerate mode's partners, times (ν₀ − ν)⁴ (n + 1)/ν, as in a powder. The tensors are those calculated for the Raman spectrum, in the Cartesian axes of the relaxed cell, and are printed in its log.

The largest area is that of the mode at 283 cm⁻¹ (A) in the geometry yy, where the squared entry is 1.3140 Å⁴/amu. With that as 100, at 532 nm and 300 K, the areas are:

| cm⁻¹ | Symmetry | xx | yy | zz | yz | xz | xy |
| --- | --- | --- | --- | --- | --- | --- | --- |
| 25.7 | A | 23.9 | 32.0 | 78.2 | 4.6 | 0.2 | 2.4 |
| 27.6 | A | 0.1 | 63.1 | 0.1 | 0.2 | 0.5 | 13.6 |
| 32.2 | A | 1.2 | 3.9 | 6.7 | 1.5 | 0.0 | 11.8 |
| 34.3 | A | 0.0 | 0.9 | 3.6 | 7.2 | 0.7 | 0.6 |
| 36.2 | A | 2.9 | 1.4 | 31.9 | 8.2 | 7.5 | 0.7 |
| 38.9 | A | 23.2 | 24.9 | 10.4 | 1.2 | 6.8 | 3.5 |
| 41.5 | A | 40.8 | 9.3 | 0.8 | 2.9 | 0.0 | 0.3 |
| 41.9 | A | 1.5 | 0.6 | 9.4 | 0.4 | 10.0 | 8.1 |
| 44.2 | A | 0.3 | 1.2 | 3.3 | 2.9 | 1.9 | 0.6 |
| 44.9 | A | 42.5 | 2.2 | 7.3 | 0.7 | 1.1 | 23.6 |
| 46.4 | A | 0.8 | 0.8 | 19.2 | 0.0 | 1.4 | 11.3 |
| 48.6 | A | 6.6 | 20.1 | 4.5 | 1.5 | 3.1 | 4.1 |
| 48.9 | A | 6.2 | 0.0 | 0.3 | 2.5 | 0.2 | 1.8 |
| 50.1 | A | 20.3 | 5.9 | 6.3 | 0.9 | 1.7 | 0.3 |
| 52.3 | A | 1.5 | 4.8 | 0.3 | 0.5 | 10.4 | 3.6 |
| 52.9 | A | 3.1 | 46.1 | 10.3 | 6.6 | 1.8 | 23.4 |
| 54.1 | A | 6.0 | 2.3 | 1.9 | 0.0 | 8.5 | 1.2 |
| 54.9 | A | 11.2 | 14.3 | 26.9 | 7.1 | 7.7 | 0.2 |
| 56.1 | A | 0.9 | 0.0 | 6.4 | 0.0 | 6.0 | 3.8 |
| 56.8 | A | 3.0 | 0.7 | 8.5 | 1.4 | 2.6 | 1.6 |
| 57.8 | A | 3.2 | 25.8 | 4.9 | 0.8 | 0.0 | 0.6 |
| 59.5 | A | 0.0 | 13.7 | 5.7 | 0.4 | 0.1 | 2.9 |
| 61.6 | A | 7.0 | 2.2 | 0.5 | 1.5 | 10.6 | 2.7 |
| 62.1 | A | 4.5 | 4.5 | 1.1 | 2.7 | 0.0 | 1.7 |
| 63.5 | A | 8.4 | 14.0 | 3.7 | 0.0 | 21.2 | 1.1 |
| 65.3 | A | 1.5 | 17.6 | 30.3 | 3.0 | 1.0 | 1.2 |
| 67.3 | A | 22.2 | 4.9 | 0.4 | 0.0 | 0.0 | 1.6 |
| 68.1 | A | 5.1 | 7.2 | 7.5 | 0.0 | 3.2 | 1.5 |
| 70.5 | A | 42.0 | 11.7 | 0.5 | 0.1 | 8.2 | 0.6 |
| 72.5 | A | 7.4 | 10.8 | 4.0 | 0.8 | 9.9 | 0.5 |
| 74.1 | A | 16.7 | 52.9 | 29.2 | 1.6 | 0.5 | 1.8 |
| 75.1 | A | 34.8 | 0.1 | 3.6 | 2.3 | 1.4 | 11.3 |
| 76.7 | A | 0.0 | 73.8 | 55.8 | 2.7 | 0.4 | 0.1 |
| 78.7 | A | 3.1 | 2.0 | 1.2 | 0.0 | 0.0 | 1.3 |
| 80.0 | A | 2.8 | 6.5 | 0.1 | 1.6 | 5.5 | 0.4 |
| 81.2 | A | 1.3 | 1.9 | 2.4 | 0.3 | 0.5 | 0.0 |
| 82.9 | A | 0.2 | 1.9 | 1.7 | 0.5 | 0.7 | 4.7 |
| 83.9 | A | 1.6 | 1.4 | 6.9 | 0.3 | 0.0 | 1.6 |
| 87.1 | A | 1.9 | 3.4 | 3.2 | 0.0 | 1.4 | 3.5 |
| 87.7 | A | 18.3 | 0.2 | 3.1 | 5.5 | 2.0 | 0.1 |
| 90.2 | A | 3.4 | 18.6 | 43.2 | 5.6 | 0.0 | 0.1 |
| 90.5 | A | 1.6 | 1.7 | 0.4 | 0.1 | 1.4 | 0.0 |
| 92.0 | A | 3.8 | 8.6 | 12.0 | 0.5 | 0.7 | 0.5 |
| 93.8 | A | 0.4 | 5.6 | 3.4 | 2.7 | 0.3 | 0.0 |
| 94.5 | A | 2.4 | 0.0 | 5.4 | 0.0 | 0.6 | 6.3 |
| 97.5 | A | 9.0 | 0.2 | 0.7 | 0.2 | 1.0 | 1.3 |
| 98.2 | A | 6.7 | 0.7 | 1.5 | 0.9 | 1.8 | 2.6 |
| 99.5 | A | 0.3 | 7.5 | 0.0 | 1.9 | 1.3 | 2.9 |
| 100.5 | A | 1.4 | 2.5 | 0.2 | 3.7 | 1.1 | 0.0 |
| 102.0 | A | 1.0 | 3.9 | 9.1 | 0.0 | 1.5 | 1.4 |
| 103.6 | A | 18.4 | 0.3 | 3.3 | 1.2 | 13.5 | 0.7 |
| 104.9 | A | 0.0 | 2.3 | 11.4 | 0.0 | 2.6 | 0.2 |
| 106.0 | A | 0.2 | 12.7 | 0.1 | 0.3 | 0.1 | 4.8 |
| 109.3 | A | 5.6 | 2.6 | 1.9 | 0.0 | 1.1 | 0.0 |
| 109.8 | A | 2.0 | 4.3 | 10.1 | 0.3 | 0.1 | 0.0 |
| 111.0 | A | 2.9 | 1.2 | 9.6 | 2.4 | 0.9 | 0.3 |
| 111.9 | A | 1.7 | 1.0 | 2.2 | 1.3 | 0.4 | 0.8 |
| 114.1 | A | 0.3 | 9.0 | 6.0 | 0.2 | 0.3 | 7.0 |
| 115.4 | A | 0.4 | 0.4 | 0.1 | 0.2 | 0.0 | 0.0 |
| 118.2 | A | 3.2 | 3.6 | 4.6 | 0.2 | 14.5 | 9.7 |
| 118.6 | A | 1.3 | 5.5 | 3.8 | 2.1 | 2.4 | 0.5 |
| 119.8 | A | 5.1 | 0.2 | 18.8 | 0.8 | 2.1 | 1.4 |
| 120.8 | A | 0.0 | 10.0 | 7.0 | 0.0 | 4.3 | 5.7 |
| 123.7 | A | 0.1 | 1.6 | 19.8 | 0.0 | 3.8 | 22.5 |
| 125.0 | A | 5.5 | 0.6 | 3.3 | 0.4 | 1.3 | 5.7 |
| 126.6 | A | 9.3 | 3.4 | 1.6 | 0.8 | 0.5 | 6.3 |
| 129.6 | A | 4.2 | 1.5 | 1.7 | 0.2 | 1.4 | 0.1 |
| 129.9 | A | 0.0 | 0.6 | 6.6 | 0.4 | 0.8 | 11.8 |
| 130.7 | A | 1.0 | 7.9 | 0.1 | 0.1 | 1.7 | 6.1 |
| 133.2 | A | 0.8 | 7.3 | 0.1 | 4.2 | 0.5 | 1.1 |
| 136.9 | A | 2.5 | 3.5 | 0.9 | 0.4 | 0.7 | 0.3 |
| 139.1 | A | 3.3 | 1.1 | 11.1 | 1.4 | 1.2 | 12.0 |
| 140.1 | A | 0.1 | 0.0 | 0.5 | 0.9 | 2.5 | 0.6 |
| 141.7 | A | 1.3 | 0.6 | 0.1 | 1.7 | 0.7 | 6.7 |
| 143.6 | A | 19.7 | 0.1 | 1.0 | 0.9 | 0.1 | 2.5 |
| 144.5 | A | 0.9 | 9.0 | 0.9 | 4.2 | 0.3 | 1.5 |
| 146.6 | A | 3.9 | 2.6 | 0.6 | 0.1 | 0.0 | 5.9 |
| 148.3 | A | 0.5 | 6.8 | 0.0 | 2.5 | 0.8 | 1.4 |
| 149.7 | A | 0.0 | 6.3 | 11.6 | 5.5 | 1.0 | 0.5 |
| 152.3 | A | 2.0 | 5.2 | 0.0 | 2.8 | 5.0 | 1.7 |
| 152.6 | A | 3.4 | 1.7 | 0.5 | 0.2 | 1.7 | 1.8 |
| 156.6 | A | 33.9 | 10.1 | 3.0 | 0.1 | 0.4 | 0.9 |
| 158.2 | A | 0.4 | 0.0 | 3.0 | 1.6 | 0.0 | 1.7 |
| 160.4 | A | 8.3 | 0.7 | 1.6 | 3.6 | 8.0 | 0.4 |
| 161.9 | A | 0.7 | 3.9 | 0.0 | 1.5 | 1.9 | 6.0 |
| 163.4 | A | 0.0 | 3.4 | 3.2 | 0.2 | 1.4 | 0.0 |
| 165.7 | A | 0.4 | 0.4 | 0.6 | 0.1 | 0.1 | 4.3 |
| 167.6 | A | 8.4 | 5.2 | 0.1 | 0.2 | 0.6 | 0.0 |
| 169.5 | A | 0.0 | 5.7 | 6.4 | 0.0 | 0.7 | 8.1 |
| 169.7 | A | 7.6 | 3.1 | 0.0 | 0.0 | 0.0 | 5.8 |
| 174.1 | A | 1.4 | 0.3 | 0.6 | 1.0 | 0.0 | 0.8 |
| 174.4 | A | 2.7 | 2.5 | 2.7 | 0.0 | 0.0 | 1.8 |
| 177.9 | A | 31.9 | 2.4 | 4.5 | 1.1 | 0.7 | 1.5 |
| 182.2 | A | 37.7 | 68.5 | 65.2 | 1.5 | 5.3 | 2.6 |
| 186.6 | A | 5.2 | 10.8 | 8.6 | 0.3 | 0.2 | 0.7 |
| 188.7 | A | 1.8 | 0.1 | 0.4 | 0.0 | 0.0 | 0.6 |
| 190.7 | A | 2.5 | 1.4 | 2.1 | 0.1 | 0.0 | 0.9 |
| 193.4 | A | 10.1 | 5.3 | 45.2 | 1.2 | 1.8 | 0.0 |
| 195.5 | A | 10.9 | 13.5 | 1.5 | 2.1 | 1.0 | 0.1 |
| 198.6 | A | 1.1 | 3.7 | 0.1 | 0.5 | 0.1 | 0.0 |
| 199.4 | A | 7.6 | 0.2 | 2.6 | 0.1 | 0.0 | 0.3 |
| 202.8 | A | 0.2 | 0.6 | 0.1 | 0.0 | 1.4 | 0.0 |
| 204.1 | A | 2.2 | 1.9 | 0.0 | 0.2 | 0.0 | 0.0 |
| 207.8 | A | 2.3 | 2.5 | 1.5 | 0.1 | 0.0 | 0.4 |
| 211.7 | A | 0.9 | 2.5 | 0.0 | 0.5 | 0.0 | 0.4 |
| 218.2 | A | 0.3 | 1.6 | 14.1 | 0.3 | 0.2 | 3.5 |
| 218.9 | A | 0.4 | 1.3 | 1.0 | 0.0 | 0.2 | 0.2 |
| 220.8 | A | 3.1 | 0.3 | 0.1 | 0.1 | 0.2 | 0.6 |
| 228.8 | A | 2.9 | 0.2 | 0.1 | 0.0 | 0.0 | 0.4 |
| 237.0 | A | 0.6 | 43.2 | 51.0 | 2.5 | 1.7 | 0.1 |
| 248.3 | A | 0.1 | 0.1 | 2.0 | 0.1 | 0.1 | 0.3 |
| 263.2 | A | 25.4 | 2.5 | 1.8 | 0.0 | 0.4 | 0.0 |
| 283.1 | A | 10.8 | 100.0 | 38.0 | 10.4 | 0.5 | 0.0 |
| 286.7 | A | 0.1 | 5.3 | 0.8 | 0.0 | 0.6 | 0.1 |
| 300.9 | A | 3.2 | 0.3 | 0.7 | 0.0 | 0.0 | 3.0 |
| 373.2 | A | 0.8 | 2.4 | 0.2 | 0.0 | 0.0 | 0.0 |
| 400.1 | A | 2.3 | 0.3 | 0.2 | 0.1 | 0.3 | 0.4 |

The polar modes' values are for transverse waves, and a geometry that makes a longitudinal or an oblique wave would shift them.

The Raman tensors are static ones, which hold for a laser well below the crystal's electronic transitions. On its k-mesh, r²SCAN+rVV10 gives 3.11 eV for both the gap and the smallest direct gap. The r²SCAN run for the field gives a gap of 3.10 eV on its own mesh. HSE06 gives 4.36 eV, on the mesh of its run in a field. The laser's 2.33 eV is 0.77 eV below the smallest calculated gap, where the approach to resonance can already strengthen some lines more than others.

These gaps are only a guide to where absorption starts, since semilocal functionals tend to make gaps too small, a k-mesh can miss the band edges, and excitons are left out. The modes' frequencies and symmetries don't depend on the laser, but the strengths are those of scattering far from resonance, and a spectrum measured with this laser may have different ones.

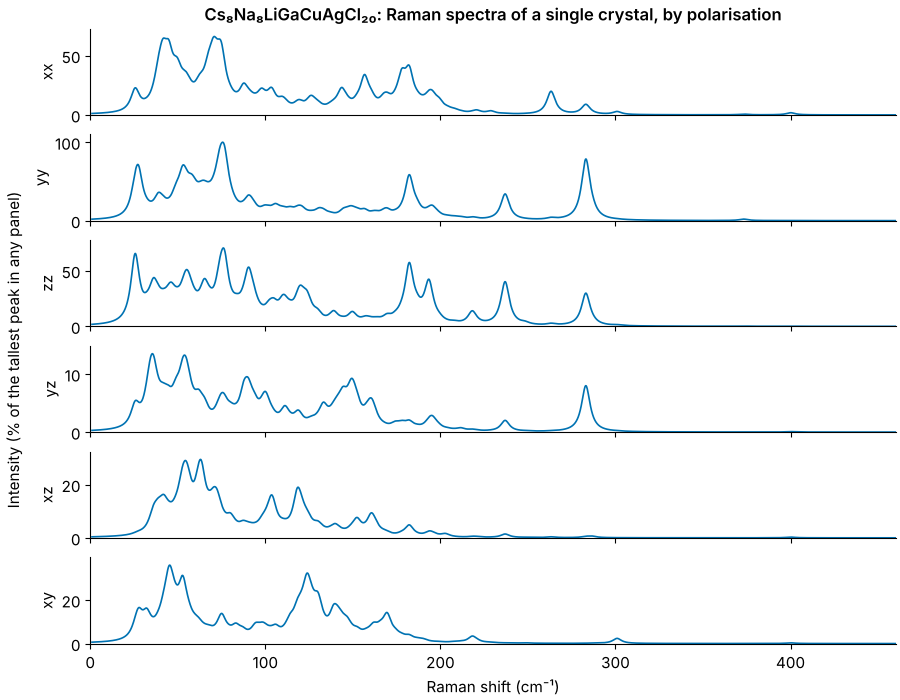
The Raman spectra of a single crystal of polymorph F2 of Cs8Na8LiGaCuAgCl20 at 532 nm and 300 K, with resonance left out. Each panel's two letters are the Cartesian axes along which the incoming and the scattered light are polarised, and each has its own scale. Lines are drawn 6 cm⁻¹ wide.
